# Infrared spectrum and reflectivity: Y2V4Cu3O16, polymorph S4

The nominal charges in Y2V4Cu3O16 are Y +3, V +5, Cu +2 and O -2.

## The lines

A vibration absorbs infrared light if it moves charge. Its dipole p is the sum over the atoms of the Born charge times the mass-weighted eigenvector over the root of the mass. The modes are from r²SCAN+rVV10 with a Hubbard U of 3.47 eV on Cu and the Born charges from HSE06, both in our DFT code. A line's strength, averaged over directions, is 974.88 |p|² in km/mol of cells, with p in e/√amu. For the strongest, at 746 cm⁻¹ (A), that is 974.88 × 5.19922 = 5068.6 km/mol, and the cell holds one formula unit.

The log of the vibrations tells of the spins and the U.

| cm⁻¹ | µm | Symmetry | Strength (km/mol per formula unit) | Share of all (%) | Share along x, y, z (%) | Kinetic energy and motion |
| --- | --- | --- | --- | --- | --- | --- |
| 68.4 | 146.1 | A | 79.5 | 0.3 | 84 12 3 | Cu 73% |
| 95.8 | 104.4 | A | 9.44 | 0.0 | 41 1 58 | Cu 49%, O 33% |
| 105.2 | 95.0 | A | 1.06 | 0.0 | 14 80 6 | Cu 41%, O 23%, Y 21% |
| 109.0 | 91.7 | A | 21.5 | 0.1 | 12 28 60 | O 37%, Cu 32%, V 27% |
| 113.7 | 87.9 | A | 18.6 | 0.1 | 44 1 55 | Cu 55%, O 24% |
| 127.3 | 78.6 | A | 21.3 | 0.1 | 23 35 42 | Cu 38%, O 37% |
| 133.1 | 75.1 | A | 43.3 | 0.2 | 53 19 28 | O 56%, Cu 26% |
| 140.0 | 71.4 | A | 29.9 | 0.1 | 11 34 55 | O 33%, Cu 27%, Y 24% |
| 143.0 | 69.9 | A | 131 | 0.5 | 92 4 3 | O 39%, Y 29%, V 16% |
| 148.7 | 67.3 | A | 6.03 | 0.0 | 58 20 22 | Cu 35%, Y 28%, O 26% |
| 153.9 | 65.0 | A | 85.5 | 0.3 | 34 64 2 | O 38%, Cu 32%, V 19% |
| 163.8 | 61.0 | A | 40.6 | 0.2 | 81 3 16 | O 43%, V 25%, Y 18% |
| 167.0 | 59.9 | A | 26.9 | 0.1 | 56 28 17 | O 29%, V 27%, Cu 25% |
| 173.4 | 57.7 | A | 73.4 | 0.3 | 52 0 48 | Y 57%, O 23% |
| 183.2 | 54.6 | A | 384 | 1.5 | 88 12 0 | O 39%, Y 34%, Cu 20% |
| 188.3 | 53.1 | A | 86.2 | 0.3 | 72 28 0 | O 38%, Y 23%, V 22% |
| 195.9 | 51.0 | A | 103 | 0.4 | 42 56 2 | O 53%, V 21%, Y 15% |
| 199.0 | 50.3 | A | 231 | 0.9 | 54 19 27 | O 49%, Cu 18%, V 17% |
| 208.2 | 48.0 | A | 90.2 | 0.3 | 50 9 41 | O 71% |
| 213.1 | 46.9 | A | 533 | 2.1 | 8 29 64 | Y 46%, O 34% |
| 215.9 | 46.3 | A | 53.8 | 0.2 | 70 23 7 | O 47%, Cu 27%, V 17% |
| 219.6 | 45.5 | A | 144 | 0.6 | 11 75 15 | O 57%, V 29% |
| 226.0 | 44.2 | A | 139 | 0.5 | 94 3 3 | O 45%, Y 28%, V 18% |
| 227.6 | 43.9 | A | 71.0 | 0.3 | 20 79 1 | O 62%, Y 17% |
| 241.6 | 41.4 | A | 251 | 1.0 | 1 5 94 | O 48%, V 27%, Cu 16% |
| 248.9 | 40.2 | A | 130 | 0.5 | 82 15 3 | O 58%, V 20% |
| 262.7 | 38.1 | A | 213 | 0.8 | 32 64 3 | O 74% |
| 264.4 | 37.8 | A | 449 | 1.7 | 1 0 98 | O 64% |
| 268.3 | 37.3 | A | 17.1 | 0.1 | 26 71 2 | O 54%, V 37% |
| 279.9 | 35.7 | A | 387 | 1.5 | 3 97 0 | O 68%, V 18% |
| 281.9 | 35.5 | A | 139 | 0.5 | 26 68 6 | O 70%, V 16% |
| 285.3 | 35.1 | A | 69.4 | 0.3 | 55 42 3 | O 74% |
| 292.4 | 34.2 | A | 211 | 0.8 | 0 39 61 | O 67%, V 17% |
| 303.7 | 32.9 | A | 33.8 | 0.1 | 85 9 6 | O 67%, V 20% |
| 309.7 | 32.3 | A | 26.6 | 0.1 | 32 68 0 | O 74%, V 17% |
| 312.5 | 32.0 | A | 33.5 | 0.1 | 2 32 66 | O 80%, V 15% |
| 332.8 | 30.0 | A | 55.4 | 0.2 | 14 4 83 | O 74%, V 16% |
| 337.5 | 29.6 | A | 132 | 0.5 | 9 18 73 | O 72% |
| 352.1 | 28.4 | A | 123 | 0.5 | 89 1 9 | O 89%; bends VO₄ groups |
| 359.6 | 27.8 | A | 109 | 0.4 | 77 22 1 | O 83%; bends VO₄ groups |
| 366.8 | 27.3 | A | 59.0 | 0.2 | 68 5 27 | O 89%; bends VO₄ groups |
| 369.6 | 27.1 | A | 98.3 | 0.4 | 27 6 67 | O 92%; bends VO₄ groups |
| 385.3 | 26.0 | A | 30.0 | 0.1 | 92 3 5 | O 86%; bends VO₄ groups |
| 390.7 | 25.6 | A | 51.4 | 0.2 | 94 6 0 | O 91%; bends VO₄ groups |
| 409.6 | 24.4 | A | 131 | 0.5 | 2 0 97 | O 91%; bends VO₄ groups |
| 414.7 | 24.1 | A | 41.8 | 0.2 | 32 3 66 | O 93%; bends VO₄ groups |
| 418.0 | 23.9 | A | 4.27 | 0.0 | 1 68 32 | O 88%; bends VO₄ groups |
| 430.8 | 23.2 | A | 62.1 | 0.2 | 13 3 84 | O 87%; bends VO₄ groups |
| 435.6 | 23.0 | A | 55.1 | 0.2 | 25 0 75 | O 92%; bends VO₄ groups |
| 446.5 | 22.4 | A | 26.4 | 0.1 | 19 31 51 | O 90%; bends VO₄ groups |
| 466.8 | 21.4 | A | 317 | 1.2 | 9 84 7 | O 82%; bends VO₄ groups |
| 481.9 | 20.7 | A | 141 | 0.5 | 17 72 12 | O 91%; bends VO₄ groups |
| 490.2 | 20.4 | A | 212 | 0.8 | 55 22 24 | O 85%; bends VO₄ groups |
| 524.5 | 19.1 | A | 94.7 | 0.4 | 11 20 70 | O 90%; bends VO₄ groups |
| 547.8 | 18.3 | A | 127 | 0.5 | 34 37 29 | O 87%; bends VO₄ groups |
| 566.5 | 17.7 | A | 170 | 0.7 | 58 7 35 | O 90%; bends VO₄ groups |
| 717.9 | 13.9 | A | 3459 | 13.4 | 6 90 4 | O 70%, V 29%; stretches V–O out of phase |
| 720.1 | 13.9 | A | 1187 | 4.6 | 66 14 20 | O 67%, V 33%; stretches V–O out of phase |
| 734.1 | 13.6 | A | 3348 | 13.0 | 25 6 69 | O 65%, V 35%; stretches V–O out of phase |
| 745.7 | 13.4 | A | 5069 | 19.6 | 52 21 28 | O 67%, V 33%; stretches V–O out of phase |
| 747.8 | 13.4 | A | 515 | 2.0 | 95 1 4 | O 67%, V 32%; stretches V–O out of phase |
| 763.8 | 13.1 | A | 1351 | 5.2 | 11 58 31 | O 67%, V 33%; stretches V–O out of phase |
| 769.6 | 13.0 | A | 1616 | 6.3 | 52 4 44 | O 68%, V 32%; stretches V–O out of phase |
| 780.3 | 12.8 | A | 293 | 1.1 | 80 12 8 | O 78%, V 21%; stretches V–O |
| 784.1 | 12.8 | A | 851 | 3.3 | 0 0 100 | O 70%, V 30%; stretches V–O out of phase |
| 806.4 | 12.4 | A | 222 | 0.9 | 4 51 45 | O 87%; stretches V–O |
| 812.0 | 12.3 | A | 232 | 0.9 | 15 82 3 | O 76%, V 23%; stretches V–O out of phase |
| 832.5 | 12.0 | A | 128 | 0.5 | 71 14 14 | O 87%; stretches V–O |
| 849.0 | 11.8 | A | 21.2 | 0.1 | 6 79 15 | O 95%; stretches V–O |
| 864.1 | 11.6 | A | 102 | 0.4 | 46 9 45 | O 95%; stretches V–O |
| 913.0 | 11.0 | A | 490 | 1.9 | 9 12 79 | O 76%, V 24%; stretches V–O out of phase |
| 958.8 | 10.4 | A | 501 | 1.9 | 36 11 52 | O 81%, V 19%; stretches V–O |

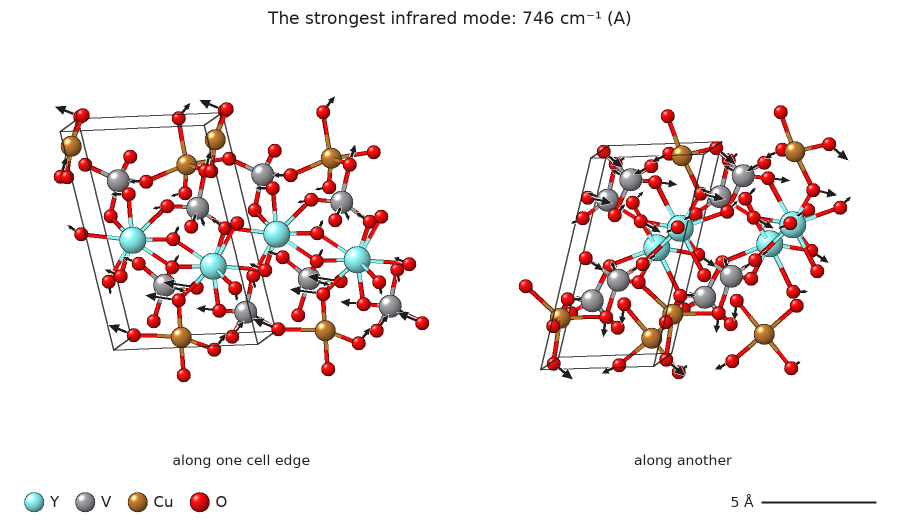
The strongest infrared mode of polymorph S4 of Y2V4Cu3O16, at 746 cm⁻¹ (A). Its kinetic energy and motion: O 67%, V 33%; stretches V–O out of phase. The arrows give the atoms' displacements, much enlarged and seen along two edges of the cell. Those under 15% of the largest are left out.

## The spectrum

A line's oscillator tensor is S(αβ) = 4π(e²/4πε₀) p(α) p(β)/V, with e²/4πε₀ = 14.400 eV Å and V = 290.28 Å³, times 521.47² to put it in cm⁻². With ε∞, from the permittivity's run, in the last row:

| cm⁻¹ | S xx | yy | zz | yz | xz | xy |
| --- | --- | --- | --- | --- | --- | --- |
| 68.4 | 11669 | 1683 | 467 | 887 | -2335 | -4431 |
| 95.8 | 674 | 11 | 956 | 104 | -803 | -88 |
| 105.2 | 26 | 147 | 11 | -40 | 17 | -61 |
| 109.0 | 464 | 1036 | 2234 | -1521 | 1019 | -694 |
| 113.7 | 1422 | 34 | 1786 | -245 | 1594 | -219 |
| 127.3 | 855 | 1299 | 1548 | -1418 | -1150 | 1054 |
| 133.1 | 4007 | 1423 | 2100 | -1729 | -2901 | 2388 |
| 140.0 | 555 | 1784 | 2866 | -2261 | 1261 | -995 |
| 143.0 | 21084 | 947 | 794 | -867 | 4092 | -4467 |
| 148.7 | 610 | 208 | 230 | -219 | -375 | 356 |
| 153.9 | 5094 | 9463 | 303 | 1693 | -1242 | -6943 |
| 163.8 | 5706 | 219 | 1132 | 498 | 2541 | 1118 |
| 167.0 | 2607 | 1294 | 776 | 1002 | 1422 | 1836 |
| 173.4 | 6679 | 16 | 6062 | 313 | 6363 | 328 |
| 183.2 | 58627 | 8137 | 93 | -869 | -2332 | 21842 |
| 188.3 | 10769 | 4141 | 72 | -545 | -879 | 6678 |
| 195.9 | 7478 | 10077 | 436 | 2095 | -1805 | -8681 |
| 199.0 | 21842 | 7564 | 10687 | -8991 | 15279 | -12853 |
| 208.2 | 7850 | 1397 | 6433 | -2998 | -7106 | 3312 |
| 213.1 | 7044 | 26583 | 59003 | -39604 | -20387 | 13684 |
| 215.9 | 6587 | 2128 | 641 | 1168 | 2055 | 3744 |
| 219.6 | 2662 | 18695 | 3642 | 8251 | 3114 | 7055 |
| 226.0 | 22664 | 846 | 660 | -747 | -3868 | 4379 |
| 227.6 | 2458 | 9737 | 148 | 1199 | -602 | -4892 |
| 241.6 | 299 | 2331 | 41023 | 9779 | -3500 | -834 |
| 248.9 | 18542 | 3350 | 630 | 1453 | 3418 | 7882 |
| 262.7 | 11926 | 23837 | 1252 | -5464 | 3865 | -16861 |
| 264.4 | 1048 | 206 | 76749 | 3974 | 8969 | 464 |
| 268.3 | 788 | 2123 | 71 | -388 | -237 | 1293 |
| 279.9 | 1987 | 65242 | 14 | 969 | -169 | -11385 |
| 281.9 | 6316 | 16446 | 1427 | -4844 | 3002 | -10192 |
| 285.3 | 6629 | 5066 | 368 | 1366 | 1562 | 5795 |
| 292.4 | 110 | 14380 | 22261 | 17891 | 1567 | 1259 |
| 303.7 | 4974 | 534 | 367 | -443 | 1351 | -1630 |
| 309.7 | 1477 | 3149 | 7 | 148 | -102 | -2157 |
| 312.5 | 97 | 1866 | 3864 | 2685 | -613 | -426 |
| 332.8 | 1334 | 340 | 7951 | -1644 | -3257 | 674 |
| 337.5 | 2101 | 4176 | 16762 | -8366 | 5935 | -2962 |
| 352.1 | 19090 | 230 | 2024 | 683 | 6216 | 2097 |
| 359.6 | 14714 | 4128 | 192 | -891 | -1682 | 7794 |
| 366.8 | 6967 | 492 | 2800 | 1173 | -4417 | -1851 |
| 369.6 | 4579 | 1096 | 11421 | -3539 | 7232 | -2241 |
| 385.3 | 4779 | 175 | 261 | 214 | 1118 | 914 |
| 390.7 | 8364 | 552 | 21 | -109 | -424 | 2149 |
| 409.6 | 532 | 55 | 22141 | -1105 | 3433 | -171 |
| 414.7 | 2318 | 185 | 4770 | -939 | -3325 | 654 |
| 418.0 | 4 | 502 | 237 | -345 | 31 | -46 |
| 430.8 | 1358 | 323 | 9111 | -1716 | -3518 | 663 |
| 435.6 | 2351 | 21 | 7211 | -394 | -4118 | 225 |
| 446.5 | 849 | 1401 | 2332 | 1807 | -1408 | -1091 |
| 466.8 | 4960 | 46302 | 3837 | -13330 | -4363 | 15155 |
| 481.9 | 4131 | 17552 | 2862 | 7088 | 3439 | 8516 |
| 490.2 | 20168 | 8064 | 8716 | 8383 | -13258 | -12752 |
| 524.5 | 1786 | 3217 | 11470 | 6074 | -4526 | -2397 |
| 547.8 | 7519 | 8146 | 6423 | 7233 | 6949 | 7826 |
| 566.5 | 17203 | 2129 | 10251 | 4672 | -13280 | -6052 |
| 717.9 | 37007 | 538828 | 25650 | -117563 | -30810 | 141210 |
| 720.1 | 135841 | 29831 | 40673 | 34832 | 74331 | 63657 |
| 734.1 | 148418 | 33013 | 400795 | 115029 | -243895 | -69998 |
| 745.7 | 456431 | 181027 | 243887 | -210119 | 333643 | -287448 |
| 747.8 | 85148 | 801 | 3647 | -1709 | -17623 | 8256 |
| 763.8 | 25951 | 135607 | 73291 | 99694 | 43612 | 59322 |
| 769.6 | 146393 | 11884 | 122704 | -38187 | -134026 | 41711 |
| 780.3 | 40888 | 5987 | 4052 | 4926 | 12872 | 15646 |
| 784.1 | 26 | 280 | 147655 | 6426 | -1969 | -86 |
| 806.4 | 1562 | 19635 | 17473 | 18523 | -5225 | -5539 |
| 812.0 | 5856 | 33175 | 1328 | -6639 | -2789 | 13938 |
| 832.5 | 15907 | 3201 | 3175 | -3188 | 7107 | -7136 |
| 849.0 | 212 | 2908 | 560 | -1276 | -345 | 785 |
| 864.1 | 8094 | 1615 | 8077 | 3612 | -8086 | -3615 |
| 913.0 | 7984 | 10047 | 67245 | 25992 | 23171 | 8956 |
| 958.8 | 31738 | 10001 | 45335 | 21293 | 37932 | 17816 |
| ε∞ | 4.499 | 4.334 | 4.654 | -0.003 | 0.092 | 0.038 |

Each line is a damped oscillator, which adds S/(ω₀² − ω² − iγω) to ε∞. A harmonic calculation gives no γ, so for drawing and tabulating the curves it is set to 3 cm⁻¹ plus 2% of ω₀, which is a setting and not a result. The peaks' heights rest on that, and their areas don't. With the complex index N = √ε, the reflectivity at normal incidence is |(N − 1)/(N + 1)|² and the absorption coefficient is 4πω Im N, with ω in cm⁻¹. Where a line is strong enough for its longitudinal frequency to lie well above it compared with the damping, the real part of the permittivity along its polarisation is negative over much of the range between the two, so light of that polarisation is strongly reflected there (a reststrahlen band), with a peak reflectivity that depends on the assumed damping. The permittivity has off-diagonal entries, which mix the polarisations, so these curves from its diagonal are approximate.

| cm⁻¹ | ε xx (real, imaginary) | ε yy (real, imaginary) | ε zz (real, imaginary) | Reflectivity along x, y, z (%) | Mean absorption (cm⁻¹) |
| --- | --- | --- | --- | --- | --- |
| 15 | 16.84, 0.06 | 11.81, 0.02 | 12.75, 0.02 | 37.0 30.2 31.6 | 0.810 |
| 30 | 17.47, 0.16 | 11.96, 0.04 | 12.88, 0.04 | 37.7 30.4 31.8 | 3.83 |
| 45 | 19.05, 0.41 | 12.30, 0.09 | 13.12, 0.07 | 39.3 30.9 32.2 | 13.0 |
| 60 | 25.34, 2.59 | 13.38, 0.42 | 13.67, 0.19 | 44.8 32.6 33.0 | 85.4 |
| 75 | 4.87, 4.05 | 10.68, 0.66 | 13.37, 0.31 | 21.6 28.3 32.5 | 314 |
| 90 | 14.01, 0.91 | 12.38, 0.23 | 14.97, 0.56 | 33.5 31.1 34.7 | 85.8 |
| 105 | 16.93, 1.17 | 13.90, 1.06 | 16.29, 1.81 | 37.2 33.4 36.5 | 224 |
| 120 | 19.04, 1.65 | 14.19, 0.74 | 13.62, 1.34 | 39.4 33.7 33.1 | 235 |
| 135 | 23.14, 7.77 | 14.35, 2.73 | 13.71, 3.56 | 44.5 34.4 34.0 | 923 |
| 150 | 12.68, 7.86 | 17.44, 4.84 | 13.54, 1.37 | 36.4 38.8 32.9 | 1142 |
| 165 | 19.43, 10.45 | 13.05, 2.57 | 16.72, 2.83 | 43.4 32.7 37.3 | 1276 |
| 180 | 36.69, 29.28 | 19.31, 5.22 | 15.70, 2.24 | 57.5 40.6 35.9 | 2364 |
| 195 | 4.58, 18.68 | 17.57, 11.86 | 24.66, 6.03 | 49.1 43.2 45.0 | 3804 |
| 210 | 0.94, 11.99 | 20.24, 14.28 | 29.80, 27.34 | 43.8 46.2 55.5 | 5424 |
| 225 | 1.72, 16.44 | 1.99, 10.47 | 4.05, 6.43 | 48.7 39.7 28.1 | 5783 |
| 240 | 1.82, 3.75 | 7.11, 3.57 | 16.08, 20.92 | 19.8 24.0 49.6 | 4027 |
| 255 | -0.05, 4.96 | 13.24, 4.76 | 12.87, 8.24 | 31.1 34.2 36.9 | 3551 |
| 270 | 0.34, 3.20 | 12.54, 9.34 | -12.15, 13.66 | 22.5 37.8 69.3 | 7176 |
| 285 | 0.88, 5.51 | -11.04, 19.88 | 1.73, 4.70 | 29.3 66.1 24.2 | 8265 |
| 300 | 3.33, 2.04 | -5.10, 3.84 | -1.24, 3.32 | 12.7 64.3 35.8 | 5630 |
| 315 | 3.55, 1.09 | -1.14, 2.05 | 2.55, 2.25 | 10.6 36.5 12.1 | 2981 |
| 330 | 6.09, 1.28 | 2.07, 1.11 | 6.62, 3.99 | 18.6 6.0 23.9 | 1901 |
| 345 | 8.37, 2.90 | 2.61, 0.93 | 1.87, 2.57 | 25.4 7.0 13.6 | 2297 |
| 360 | 3.63, 6.82 | 3.59, 1.60 | 4.90, 1.79 | 29.4 12.0 16.0 | 3383 |
| 375 | 2.38, 2.38 | 3.92, 0.58 | 3.15, 2.15 | 12.6 11.1 12.7 | 2235 |
| 390 | 3.26, 3.16 | 4.87, 0.46 | 5.59, 0.97 | 16.8 14.3 16.9 | 1813 |
| 405 | 3.92, 0.87 | 5.64, 0.34 | 8.13, 3.57 | 11.4 16.6 25.8 | 1529 |
| 420 | 4.66, 0.76 | 6.35, 0.48 | 4.06, 2.50 | 13.8 18.7 15.7 | 1521 |
| 435 | 5.32, 1.01 | 7.33, 0.62 | 4.03, 3.22 | 16.1 21.3 17.9 | 1974 |
| 450 | 5.91, 0.61 | 8.82, 1.44 | 4.48, 1.09 | 17.5 25.0 13.6 | 1175 |
| 465 | 6.83, 1.30 | 9.26, 8.02 | 5.75, 1.14 | 20.5 33.8 17.5 | 3322 |
| 480 | 7.41, 1.89 | 4.53, 4.61 | 6.37, 1.24 | 22.4 22.8 19.2 | 3161 |
| 495 | 4.59, 2.43 | 3.19, 1.91 | 5.55, 1.32 | 16.7 11.9 17.1 | 2782 |
| 510 | 5.88, 0.63 | 4.94, 0.69 | 6.73, 0.69 | 17.5 14.7 19.8 | 894 |
| 525 | 6.76, 0.70 | 5.81, 0.91 | 6.75, 1.98 | 19.9 17.4 21.0 | 1536 |
| 540 | 7.66, 0.88 | 6.61, 0.86 | 7.08, 0.95 | 22.2 19.6 20.8 | 1143 |
| 555 | 7.65, 1.33 | 6.26, 0.89 | 7.22, 1.07 | 22.4 18.7 21.3 | 1431 |
| 570 | 6.59, 2.07 | 6.86, 0.61 | 6.92, 1.39 | 20.7 20.1 20.8 | 1858 |
| 585 | 7.36, 0.62 | 7.60, 0.41 | 7.65, 0.50 | 21.4 21.9 22.0 | 682 |
| 600 | 8.30, 0.47 | 8.36, 0.43 | 8.46, 0.42 | 23.5 23.7 23.9 | 571 |
| 615 | 9.15, 0.49 | 9.19, 0.50 | 9.25, 0.46 | 25.4 25.4 25.6 | 615 |
| 630 | 10.08, 0.58 | 10.19, 0.64 | 10.13, 0.54 | 27.2 27.4 27.3 | 731 |
| 645 | 11.22, 0.74 | 11.49, 0.88 | 11.19, 0.70 | 29.2 29.7 29.2 | 931 |
| 660 | 12.70, 1.03 | 13.30, 1.31 | 12.56, 0.95 | 31.7 32.6 31.4 | 1267 |
| 675 | 14.80, 1.57 | 16.10, 2.22 | 14.49, 1.42 | 34.7 36.4 34.2 | 1884 |
| 690 | 18.11, 2.79 | 21.03, 4.66 | 17.46, 2.44 | 38.7 41.9 38.0 | 3244 |
| 705 | 24.02, 6.80 | 30.56, 15.27 | 22.67, 5.42 | 44.8 51.1 43.4 | 7661 |
| 720 | 23.97, 21.73 | 1.90, 45.86 | 28.00, 16.72 | 51.7 65.5 50.7 | 24903 |
| 735 | 20.79, 32.00 | -4.42, 18.65 | 14.05, 40.96 | 56.6 57.6 61.1 | 31422 |
| 750 | -13.40, 39.98 | -8.41, 17.98 | -8.45, 26.62 | 70.1 62.7 64.5 | 41766 |
| 765 | -11.52, 19.70 | -9.97, 14.58 | -4.33, 20.05 | 66.7 65.3 58.2 | 36484 |
| 780 | -15.17, 11.17 | -9.39, 5.30 | -8.56, 16.35 | 76.0 75.2 62.8 | 35853 |
| 795 | -10.53, 4.09 | -5.09, 3.13 | -11.94, 7.61 | 81.7 68.0 75.6 | 30864 |
| 810 | -6.67, 2.53 | -4.23, 4.35 | -7.99, 3.79 | 78.8 57.3 76.5 | 26449 |
| 825 | -4.43, 1.98 | -4.17, 1.93 | -5.10, 1.91 | 72.9 71.7 77.1 | 22614 |
| 840 | -3.65, 1.54 | -2.71, 1.10 | -3.14, 1.31 | 72.6 71.3 71.8 | 19135 |
| 855 | -2.30, 1.05 | -1.73, 0.78 | -1.60, 1.14 | 67.9 66.6 55.4 | 15164 |
| 870 | -1.70, 0.91 | -0.97, 0.55 | -0.81, 1.10 | 62.6 59.4 38.2 | 12431 |
| 885 | -0.87, 0.56 | -0.28, 0.42 | 0.36, 0.97 | 55.9 38.2 9.8 | 8101 |
| 900 | -0.12, 0.56 | 0.32, 0.49 | 1.64, 1.82 | 24.4 8.2 9.4 | 5987 |
| 915 | 0.19, 0.76 | 0.40, 0.74 | -0.08, 3.74 | 12.2 7.8 27.3 | 9190 |
| 930 | 0.63, 0.53 | 0.64, 0.38 | -0.36, 1.47 | 3.3 2.4 24.7 | 5880 |
| 945 | 1.26, 0.82 | 1.07, 0.39 | 0.83, 1.37 | 3.1 0.9 8.3 | 4568 |
| 960 | 0.69, 1.65 | 1.07, 0.62 | 0.13, 2.43 | 11.2 2.0 20.5 | 8460 |
| 975 | 0.43, 0.62 | 1.14, 0.28 | -0.20, 0.91 | 6.5 0.5 22.8 | 5240 |
| 990 | 0.89, 0.29 | 1.42, 0.16 | 0.45, 0.42 | 0.7 0.9 5.0 | 2119 |
| 1005 | 1.22, 0.19 | 1.63, 0.12 | 0.91, 0.27 | 0.4 1.5 0.5 | 1149 |
| 1020 | 1.48, 0.15 | 1.81, 0.10 | 1.25, 0.20 | 1.0 2.2 0.5 | 787 |
| 1035 | 1.69, 0.12 | 1.96, 0.08 | 1.52, 0.16 | 1.7 2.8 1.2 | 601 |
| 1050 | 1.86, 0.10 | 2.10, 0.07 | 1.74, 0.13 | 2.4 3.4 1.9 | 488 |
| 1065 | 2.02, 0.09 | 2.22, 0.07 | 1.92, 0.11 | 3.0 3.9 2.7 | 410 |
| 1080 | 2.15, 0.08 | 2.33, 0.06 | 2.09, 0.09 | 3.6 4.3 3.3 | 354 |
| 1095 | 2.28, 0.07 | 2.42, 0.05 | 2.23, 0.08 | 4.1 4.8 3.9 | 311 |
| 1110 | 2.38, 0.06 | 2.51, 0.05 | 2.36, 0.07 | 4.6 5.1 4.5 | 277 |
| 1125 | 2.48, 0.06 | 2.60, 0.04 | 2.47, 0.07 | 5.0 5.5 5.0 | 249 |
| 1140 | 2.58, 0.05 | 2.67, 0.04 | 2.58, 0.06 | 5.4 5.8 5.4 | 226 |
| 1155 | 2.66, 0.05 | 2.74, 0.04 | 2.68, 0.05 | 5.8 6.1 5.8 | 206 |

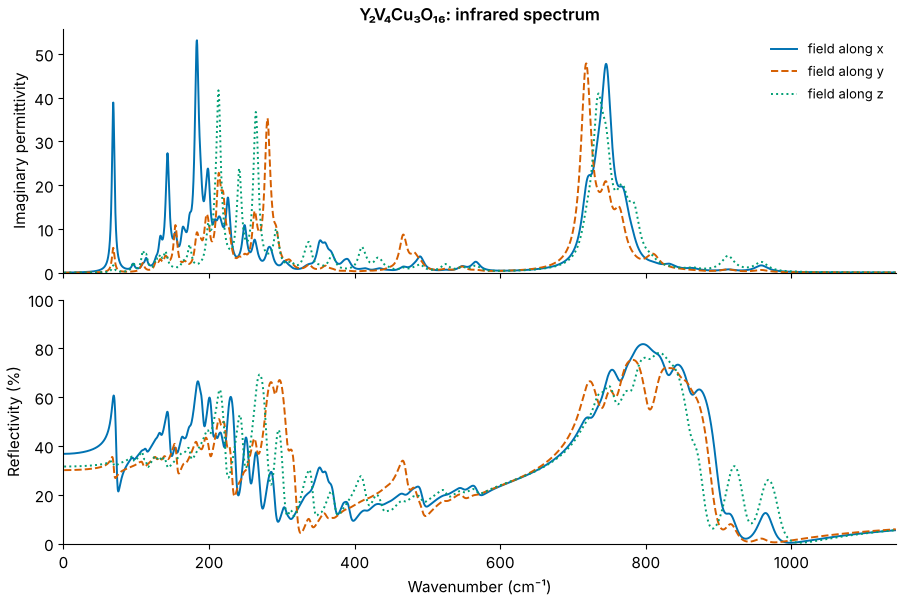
The imaginary permittivity (top) and the reflectivity at normal incidence (bottom) of polymorph S4 of Y2V4Cu3O16, for light polarised along each Cartesian axis. Each line has an assumed width of 3 cm⁻¹ plus 2% of its frequency.

Without damping, the widest bands of negative permittivity are 864–900 cm⁻¹ along x; 864–891 cm⁻¹ along y; 833–861 cm⁻¹ along z. A weak mode's break can end a band here, so the whole band can be much wider.

The widest bands were found on a grid that stops at some weak modes' narrow breaks and steps over others; with no break under 0.5 cm⁻¹ ending one, the widest is 764–803 cm⁻¹ along y and 806–861 cm⁻¹ along z; only bands with an end that moves by over 3% are named, and only for this ordering.

## Error bars

The whole strength is 25810 ± 2 km/mol per formula unit. Worked out again, it changes by 2.0 with the field's response from the other k-mesh.

The error bars are numerical, and rounded up. They leave out the functional's own error, which is usually the larger, and all effects of temperature.

## Limits

Widths are assumed. Overtones, combinations, free carriers and the shifts that a powder's grains cause are left out.
